# Inelastic neutron scattering: Na4Li4In5Cu5P6, polymorph S4

The nominal charges in Na4Li4In5Cu5P6 are Na +1, Li +1, In +1, Cu +1 and P -3.

The phonons here are calculated in the learned interatomic potential that was used for the structure search.

A neutron that creates a phonon loses that phonon's energy, so the scattering at each momentum transfer Q maps the spectrum. For one mode of angular frequency ω and eigenvector e, the strength is |Σ b·exp(−Q·U·Q/2)·(Q·e)/√m|²·(n + 1)·ħ/(2ω). Σ runs over the primitive cell's N atoms, b is the natural element's coherent scattering length in pymatgen's table, U the atom's mean square displacement, m its mass and n the mode's occupation. The dynamical matrix is taken at Q with the atoms' positions in its phases, so e already holds the phase factor through which the atoms interfere. S(Q, E) is the sum of the strengths in an energy bin, averaged over the directions of Q, and divided by N and by the bin's width. Modes under 0.1 THz are left out.

## Polymorph S4

The phonons are the learned potential's, from a supercell of 2544 atoms. In each of 40 shells of Q, 0.25 1/Å thick, 100 vectors were drawn at random. The table gives S(Q, E) in thousandths of fm² per meV and atom, averaged over ranges of Q in 1/Å. Empty rows are skipped. Below the optical modes the scattering comes from few of the vectors, and is the least sure. Warming fills the low modes, but its thermal factor also weakens every one-phonon line, so the warm spectrum can lie under the cold one at high energies.

| Energy (meV) | 20 K, Q 0 to 2 | 20 K, Q 2 to 4 | 20 K, Q 4 to 6 | 20 K, Q 6 to 8 | 20 K, Q 8 to 10 | 300 K, Q 2 to 10 |
| --- | --- | --- | --- | --- | --- | --- |
| 0.0 to 1.5 | 0.1 | 0.8 | 4.0 | 14.8 | 47.7 | 102.7 |
| 1.5 to 3.0 | 0.5 | 4.9 | 10.2 | 18.7 | 29.4 | 81.5 |
| 3.0 to 4.5 | 1.3 | 12.9 | 32.8 | 55.9 | 92.0 | 161.0 |
| 4.5 to 6.0 | 2.1 | 25.0 | 62.6 | 109.4 | 172.1 | 231.7 |
| 6.0 to 7.4 | 2.3 | 24.7 | 62.4 | 113.9 | 174.1 | 211.4 |
| 7.4 to 8.9 | 3.2 | 31.4 | 77.5 | 143.7 | 216.8 | 233.0 |
| 8.9 to 10.4 | 3.8 | 37.1 | 95.2 | 169.2 | 263.7 | 251.5 |
| 10.4 to 11.9 | 2.9 | 34.6 | 85.4 | 155.5 | 231.2 | 210.4 |
| 11.9 to 13.4 | 2.5 | 26.9 | 64.7 | 117.1 | 178.9 | 143.4 |
| 13.4 to 14.9 | 2.9 | 27.9 | 68.2 | 123.1 | 188.3 | 135.1 |
| 14.9 to 16.4 | 2.7 | 23.8 | 57.0 | 101.7 | 161.7 | 109.0 |
| 16.4 to 17.9 | 3.5 | 28.5 | 72.4 | 130.1 | 188.2 | 125.2 |
| 17.9 to 19.4 | 2.4 | 19.0 | 48.7 | 87.5 | 130.5 | 83.0 |
| 19.4 to 20.9 | 2.9 | 19.1 | 48.6 | 86.1 | 127.2 | 76.8 |
| 20.9 to 22.3 | 2.9 | 18.2 | 44.3 | 80.5 | 119.7 | 68.9 |
| 22.3 to 23.8 | 2.6 | 14.0 | 34.1 | 61.9 | 89.3 | 50.0 |
| 23.8 to 25.3 | 2.0 | 10.0 | 24.5 | 44.4 | 63.4 | 34.3 |
| 25.3 to 26.8 | 1.1 | 5.8 | 14.1 | 24.7 | 35.4 | 18.5 |
| 26.8 to 28.3 | 1.4 | 6.4 | 16.3 | 28.0 | 44.4 | 22.7 |
| 28.3 to 29.8 | 1.1 | 5.5 | 14.4 | 25.4 | 34.7 | 18.3 |
| 29.8 to 31.3 | 1.8 | 7.9 | 19.7 | 35.6 | 54.9 | 28.2 |
| 31.3 to 32.8 | 1.9 | 8.7 | 23.3 | 43.0 | 61.4 | 32.0 |
| 32.8 to 34.3 | 1.1 | 5.6 | 14.9 | 28.0 | 39.0 | 20.4 |
| 34.3 to 35.7 | 1.3 | 6.1 | 17.3 | 32.0 | 45.8 | 23.3 |
| 35.7 to 37.2 | 1.4 | 7.4 | 21.2 | 37.7 | 54.3 | 27.3 |
| 37.2 to 38.7 | 1.5 | 7.8 | 22.6 | 40.8 | 57.2 | 28.7 |
| 38.7 to 40.2 | 0.6 | 3.8 | 10.2 | 17.2 | 24.8 | 12.4 |
| 40.2 to 41.7 | 1.1 | 6.2 | 17.4 | 30.0 | 41.3 | 20.8 |
| 41.7 to 43.2 | 0.3 | 2.2 | 6.2 | 10.5 | 13.8 | 7.1 |
| 43.2 to 44.7 | 0.4 | 3.7 | 9.6 | 15.4 | 21.0 | 10.1 |
| 44.7 to 46.2 | 0.6 | 2.7 | 8.4 | 15.1 | 19.8 | 9.7 |
| 46.2 to 47.7 | 0.2 | 2.2 | 5.2 | 8.9 | 12.6 | 5.8 |
| 47.7 to 49.1 | 0.1 | 1.0 | 2.3 | 3.8 | 4.9 | 2.3 |
| 49.1 to 50.6 | 0.1 | 1.7 | 3.9 | 5.9 | 8.5 | 4.1 |
| 50.6 to 52.1 | 0.1 | 0.9 | 1.8 | 2.9 | 4.1 | 2.0 |
| 52.1 to 53.6 | 0.1 | 0.6 | 1.5 | 2.1 | 3.0 | 1.4 |
| 53.6 to 55.1 | 0.1 | 0.8 | 2.1 | 3.2 | 4.6 | 2.1 |
| 56.6 to 58.1 | 0.1 | 0.9 | 2.0 | 3.2 | 4.5 | 2.1 |

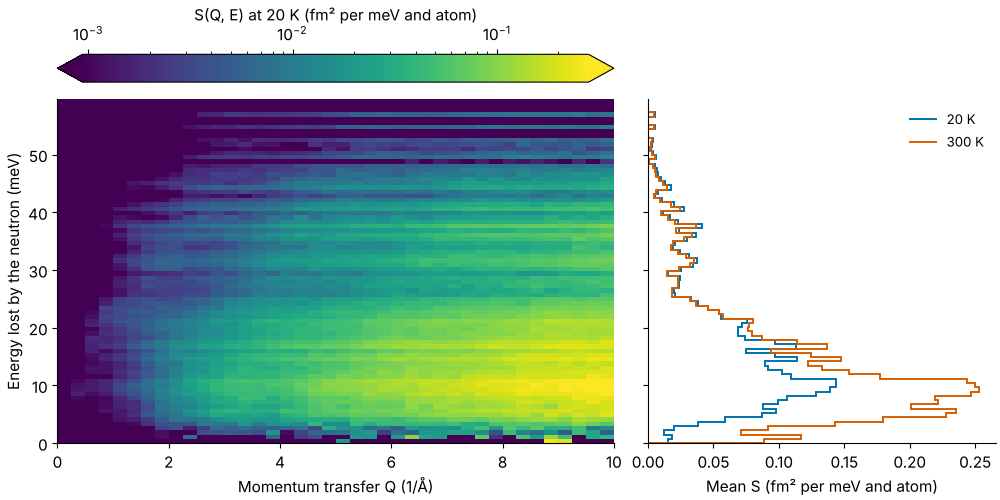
The coherent one-phonon scattering by a powder of S4 at 20 K (left, on a logarithmic scale), and its mean over Q from 2 to 10 1/Å at two temperatures (right). The speckle comes from sampling 100 vectors in each shell of Q.

These are the peaks of the mean spectrum at 20 K. A peak is a bin, 0.74 meV wide, that stands over three combined standard errors above the dip between it and any higher one. The search starts after the first bin that lies wholly above 0.1 THz, and at most the ten highest are listed.

| Energy (meV) | THz | S (fm² per meV and atom) | Standard error of S over ten batches of directions |
| --- | --- | --- | --- |
| 5.6 | 1.35 | 0.0975 | ±0.0023 |
| 10.8 | 2.61 | 0.1440 | ±0.0012 |
| 14.5 | 3.51 | 0.1140 | ±0.0011 |
| 16.8 | 4.05 | 0.1129 | ±0.0016 |
| 21.2 | 5.13 | 0.0756 | ±0.0010 |
| 28.7 | 6.93 | 0.0244 | ±0.0004 |
| 31.6 | 7.65 | 0.0372 | ±0.0005 |
| 36.1 | 8.73 | 0.0367 | ±0.0007 |
| 37.6 | 9.09 | 0.0411 | ±0.0004 |
| 40.6 | 9.81 | 0.0273 | ±0.0004 |

## Limits

As a test, six supercells were drawn from the harmonic phonons' own distribution of displacements, with zero-point motion. This is the rms force that the harmonic constants miss in them, as a share of the whole, at the first of 100, 300 and 600 K where it passes 40%. The test's supercell is smaller than the phonons', and has harmonic constants of its own. A large share need not shift an element's mean frequency much.

| T (K) | All atoms of S4 | Li | Na | P | Cu | In |
| --- | --- | --- | --- | --- | --- | --- |
| 600 | 42% | 54% | 39% | 41% | 43% | 36% |

The bars cover the sampling alone. Incoherent scattering, absorption, scattering by several phonons and the modes' widths are left out, as is which Q and E an instrument can reach. In S4 42% of the rms force at 600 K isn't harmonic, so its values at that temperature and above are rough. No separate long-range electric term is added to the phonons, so the splitting of longitudinal from transverse optical modes is missing at Γ and rough near it. Neutrons are strongly absorbed by natural In, and that absorption is left out.
